# The orderings of Eu3LuMg on framework F1

Eu3LuMg is treated as an alloy, with no charges. This lists ways in which its elements can be arranged on one framework, each relaxed, atoms and cell together. These energies come from a learned interatomic potential, not from DFT, and are for static structures at zero pressure.

Framework F1 was taken from state S2. In its cell of 60 atoms, Mg and Lu share sites, which gives 2704156 arrangements. With the shared sites taken as alike it has space group Aem2, and 4 symmetry operations map the cell on itself. 2250 distinct ones were relaxed. A lattice cluster expansion proposed most of them, by importance sampling, but every energy is the potential's own.

The mean cell, in Å and degrees: a 7.892, b 7.894, c 35.344, α 93.2, β 93.1, γ 91.4
Its other atoms, in fractional coordinates:
Eu 0.975 0.986 0.923
Eu 0.625 0.133 0.518
Eu 0.858 0.862 0.438
Eu 0.666 0.174 0.680
Eu 0.936 0.944 0.761
Eu 0.896 0.904 0.599
Eu 0.253 0.250 0.003
Eu 0.706 0.215 0.842
Eu 0.336 0.324 0.317
Eu 0.477 0.985 0.923
Eu 0.625 0.634 0.518
Eu 0.353 0.867 0.438
Eu 0.666 0.674 0.680
Eu 0.436 0.944 0.761
Eu 0.395 0.904 0.599
Eu 0.238 0.762 0.004
Eu 0.706 0.715 0.842
Eu 0.315 0.843 0.318
Eu 0.476 0.487 0.923
Eu 0.126 0.633 0.518
Eu 0.359 0.360 0.438
Eu 0.166 0.674 0.680
Eu 0.436 0.444 0.761
Eu 0.395 0.404 0.599
Eu 0.752 0.749 0.004
Eu 0.206 0.715 0.842
Eu 0.837 0.821 0.318
Eu 0.977 0.485 0.923
Eu 0.125 0.134 0.518
Eu 0.852 0.366 0.438
Eu 0.166 0.174 0.680
Eu 0.936 0.444 0.761
Eu 0.896 0.404 0.599
Eu 0.739 0.264 0.004
Eu 0.206 0.215 0.842
Eu 0.814 0.346 0.317
The shared sites:
1 0.535 0.999 0.067
2 0.304 0.253 0.114
3 0.329 0.277 0.210
4 0.569 0.014 0.162
5 0.600 0.089 0.376
6 0.587 0.043 0.258
7 0.487 0.545 0.067
8 0.244 0.812 0.113
9 0.269 0.835 0.210
10 0.506 0.577 0.162
11 0.582 0.607 0.377
12 0.537 0.593 0.257
13 0.037 0.496 0.067
14 0.804 0.752 0.113
15 0.829 0.774 0.210
16 0.069 0.512 0.162
17 0.098 0.589 0.377
18 0.085 0.543 0.257
19 0.989 0.047 0.067
20 0.744 0.314 0.114
21 0.769 0.338 0.211
22 0.005 0.075 0.162
23 0.080 0.108 0.376
24 0.035 0.092 0.258

Each line gives the elements on the shared sites in that order, the space group before relaxing if it isn't P1, the number of arrangements that symmetry makes the same as this one, the relaxed volume in Å³/atom, and the energy in meV per atom above the lowest state of Eu3LuMg that the search found. These are the 100 lowest of the 2250, in no order.

Mg Lu Lu Lu Mg Mg Mg Lu Lu Mg Mg Mg Lu Mg Lu Lu Mg Mg Lu Lu Lu Lu Mg Mg, ×4, 36.91, +9.9
Mg Lu Lu Lu Mg Mg Mg Lu Lu Lu Mg Mg Mg Mg Lu Lu Mg Lu Mg Mg Lu Lu Mg Lu, ×4, 37.07, +9.5
Mg Lu Lu Lu Mg Lu Lu Lu Lu Lu Mg Mg Mg Lu Lu Mg Mg Mg Mg Lu Lu Mg Mg Mg, ×4, 36.81, +7.1
Mg Lu Lu Lu Mg Mg Lu Lu Lu Lu Mg Mg Mg Mg Lu Lu Mg Mg Mg Lu Lu Lu Mg Mg, ×4, 37.09, +7.5
Mg Lu Lu Mg Mg Mg Mg Lu Lu Lu Mg Mg Lu Lu Mg Lu Mg Mg Lu Lu Lu Lu Mg Mg, ×4, 36.94, +8.8
Mg Lu Lu Lu Mg Mg Mg Lu Lu Mg Mg Mg Lu Lu Lu Lu Mg Mg Mg Lu Lu Lu Mg Mg, ×4, 36.97, +4.7
Mg Lu Lu Lu Mg Mg Lu Lu Lu Mg Mg Mg Lu Lu Mg Lu Mg Mg Mg Lu Lu Lu Mg Mg, ×4, 36.97, +10.5
Mg Lu Lu Lu Mg Mg Mg Lu Lu Lu Mg Mg Mg Lu Mg Lu Mg Mg Lu Lu Lu Lu Mg Mg, ×4, 37.11, +6.9
Lu Lu Lu Lu Mg Mg Lu Lu Lu Lu Mg Mg Mg Lu Mg Lu Mg Mg Mg Lu Mg Lu Mg Mg, ×4, 37.03, +9.3
Lu Lu Lu Mg Mg Mg Mg Lu Lu Mg Mg Mg Lu Lu Lu Lu Mg Mg Mg Lu Lu Lu Mg Mg, ×4, 36.80, +9.2
Lu Lu Lu Lu Mg Mg Mg Lu Lu Mg Mg Mg Mg Mg Lu Lu Mg Mg Lu Lu Lu Lu Mg Mg, ×4, 36.91, +9.1
Mg Lu Lu Lu Mg Mg Mg Lu Mg Lu Mg Mg Lu Lu Lu Lu Mg Mg Mg Lu Lu Lu Mg Mg, ×4, 37.12, +6.9
Mg Lu Lu Lu Mg Mg Lu Lu Lu Mg Mg Mg Mg Lu Lu Mg Mg Mg Mg Lu Lu Lu Mg Lu, ×4, 36.80, +9.4
Mg Lu Lu Lu Mg Mg Mg Lu Mg Lu Mg Mg Mg Lu Lu Lu Mg Lu Mg Lu Lu Lu Mg Mg, ×4, 37.09, +7.5
Mg Lu Lu Lu Mg Mg Mg Lu Lu Lu Mg Mg Mg Lu Lu Lu Mg Mg Mg Lu Lu Lu Mg Mg, Aem2, ×1, 37.12, +0.1
Mg Mg Lu Lu Mg Mg Mg Lu Lu Lu Mg Mg Lu Lu Lu Lu Mg Mg Mg Lu Lu Lu Mg Mg, ×4, 37.08, +6.5
Mg Lu Lu Lu Mg Lu Mg Lu Lu Mg Mg Mg Mg Lu Lu Lu Mg Mg Mg Lu Lu Mg Mg Lu, ×4, 36.83, +10.8
Mg Lu Lu Mg Mg Mg Mg Lu Lu Mg Mg Mg Lu Lu Lu Lu Mg Lu Mg Lu Lu Lu Mg Mg, ×4, 36.80, +7.5
Mg Lu Lu Lu Mg Mg Mg Lu Lu Lu Mg Lu Mg Mg Lu Lu Mg Mg Mg Lu Lu Lu Mg Mg, ×4, 37.13, +7.0
Mg Lu Mg Lu Mg Lu Mg Lu Lu Lu Mg Lu Mg Lu Lu Lu Mg Mg Mg Lu Lu Mg Mg Mg, ×4, 36.92, +10.2
Mg Lu Lu Lu Mg Mg Mg Lu Lu Lu Mg Mg Mg Lu Lu Lu Mg Lu Mg Lu Mg Lu Mg Mg, ×4, 37.08, +7.5
Mg Lu Lu Lu Mg Lu Mg Lu Lu Lu Mg Mg Mg Mg Lu Lu Mg Mg Mg Lu Lu Lu Mg Mg, ×4, 37.12, +6.9
Mg Mg Lu Lu Mg Mg Lu Mg Lu Lu Mg Mg Lu Lu Lu Lu Mg Mg Mg Lu Lu Lu Mg Mg, ×4, 36.95, +10.1
Mg Lu Lu Lu Mg Mg Mg Lu Lu Lu Mg Lu Mg Lu Lu Mg Mg Lu Mg Lu Lu Mg Mg Mg, ×4, 36.83, +7.0
Lu Lu Lu Mg Mg Mg Mg Lu Lu Lu Mg Mg Mg Lu Lu Lu Mg Mg Lu Lu Mg Lu Mg Mg, ×4, 36.97, +10.7
Lu Lu Lu Mg Mg Mg Mg Lu Lu Mg Mg Mg Mg Lu Lu Lu Mg Mg Lu Lu Lu Lu Mg Mg, ×4, 36.79, +6.6
Mg Lu Lu Lu Mg Lu Mg Lu Lu Mg Mg Mg Mg Lu Lu Lu Mg Mg Mg Lu Lu Lu Mg Mg, ×4, 36.98, +4.8
Lu Lu Lu Lu Mg Mg Mg Lu Lu Lu Mg Mg Mg Lu Lu Mg Mg Mg Lu Mg Lu Lu Mg Mg, ×4, 36.91, +9.1
Mg Lu Lu Lu Mg Mg Lu Lu Mg Mg Mg Mg Lu Lu Lu Lu Mg Mg Mg Lu Lu Lu Mg Mg, ×4, 36.97, +10.8
Mg Lu Lu Lu Mg Mg Mg Lu Lu Lu Mg Lu Mg Lu Lu Lu Mg Mg Mg Lu Mg Lu Mg Mg, ×4, 37.10, +8.2
Mg Lu Lu Lu Mg Mg Mg Lu Lu Mg Mg Lu Mg Lu Lu Lu Mg Mg Mg Lu Lu Lu Mg Mg, ×4, 36.98, +6.1
Lu Lu Lu Lu Mg Mg Mg Lu Lu Lu Mg Mg Mg Mg Mg Lu Mg Mg Lu Lu Lu Lu Mg Mg, ×4, 37.02, +10.4
Mg Lu Lu Lu Lu Mg Mg Lu Lu Lu Mg Mg Mg Lu Lu Lu Mg Mg Mg Lu Lu Mg Mg Mg, ×4, 36.91, +9.3
Lu Lu Lu Lu Mg Mg Lu Lu Mg Mg Mg Mg Mg Lu Lu Lu Mg Mg Mg Lu Lu Lu Mg Mg, ×4, 36.98, +10.8
Lu Lu Mg Lu Mg Mg Lu Lu Lu Lu Mg Mg Mg Lu Lu Lu Mg Mg Mg Lu Lu Mg Mg Mg, ×4, 36.94, +8.6
Mg Mg Lu Mg Mg Mg Lu Lu Lu Lu Mg Mg Lu Lu Lu Lu Mg Mg Mg Lu Lu Lu Mg Mg, ×4, 36.91, +9.0
Mg Lu Lu Lu Mg Mg Mg Lu Lu Lu Mg Mg Mg Lu Lu Lu Mg Mg Lu Lu Mg Lu Mg Mg, ×4, 37.13, +6.8
Mg Lu Lu Mg Mg Mg Mg Lu Lu Lu Mg Mg Mg Lu Lu Lu Mg Lu Mg Mg Lu Lu Mg Lu, ×4, 36.97, +9.0
Mg Lu Lu Mg Mg Mg Mg Lu Lu Lu Mg Mg Lu Lu Lu Lu Mg Mg Mg Lu Lu Mg Mg Lu, ×4, 36.82, +9.2
Mg Lu Lu Lu Mg Mg Mg Lu Lu Lu Mg Mg Lu Lu Mg Lu Mg Mg Mg Lu Lu Lu Mg Mg, ×4, 37.11, +6.6
Mg Mg Lu Lu Mg Mg Lu Lu Lu Lu Mg Mg Mg Lu Lu Lu Mg Mg Mg Lu Lu Lu Mg Mg, ×4, 37.09, +7.5
Lu Lu Lu Lu Mg Mg Mg Mg Lu Mg Mg Mg Mg Lu Lu Lu Mg Mg Lu Lu Lu Lu Mg Mg, ×4, 36.89, +10.5
Mg Lu Lu Mg Mg Mg Mg Lu Lu Lu Mg Mg Lu Lu Lu Lu Mg Mg Lu Lu Mg Lu Mg Mg, ×4, 36.94, +8.7
Mg Lu Lu Lu Mg Lu Mg Lu Lu Lu Mg Mg Mg Mg Lu Mg Mg Mg Mg Lu Lu Lu Mg Lu, ×4, 36.99, +9.1
Mg Lu Lu Lu Mg Lu Mg Mg Lu Lu Mg Lu Mg Mg Lu Lu Mg Mg Mg Lu Lu Lu Mg Mg, ×4, 37.07, +9.6
Mg Lu Lu Lu Mg Mg Mg Mg Lu Lu Mg Mg Mg Lu Lu Lu Mg Mg Lu Lu Lu Lu Mg Mg, ×4, 37.10, +8.1
Mg Mg Lu Lu Mg Lu Mg Lu Lu Lu Mg Mg Mg Lu Lu Lu Mg Mg Mg Lu Lu Lu Mg Mg, ×4, 37.13, +6.7
Lu Lu Lu Lu Mg Mg Lu Lu Lu Lu Mg Mg Mg Lu Lu Mg Mg Mg Mg Mg Lu Lu Mg Mg, ×4, 36.89, +9.9
Mg Lu Lu Lu Mg Mg Mg Lu Lu Lu Mg Lu Mg Lu Lu Lu Mg Lu Mg Mg Lu Mg Mg Mg, ×4, 36.98, +9.0
Lu Lu Lu Mg Mg Mg Lu Lu Mg Lu Mg Mg Mg Lu Lu Lu Mg Mg Mg Lu Lu Lu Mg Mg, ×4, 36.98, +10.7
Mg Lu Lu Lu Mg Lu Mg Mg Lu Lu Mg Mg Mg Lu Lu Lu Mg Mg Mg Lu Lu Lu Mg Mg, ×4, 37.12, +7.0
Mg Lu Lu Mg Mg Mg Mg Lu Lu Lu Mg Mg Mg Lu Lu Lu Lu Mg Mg Lu Lu Lu Mg Mg, ×4, 36.90, +9.3
Mg Lu Lu Mg Mg Mg Lu Lu Lu Mg Mg Mg Lu Lu Lu Lu Mg Mg Mg Lu Lu Lu Mg Mg, ×4, 36.80, +6.6
Mg Lu Lu Mg Mg Mg Mg Lu Lu Lu Mg Mg Mg Lu Lu Lu Mg Mg Lu Lu Lu Lu Mg Mg, ×4, 36.97, +4.7
Mg Lu Lu Mg Mg Lu Mg Lu Lu Mg Mg Mg Mg Lu Lu Lu Mg Lu Mg Lu Lu Lu Mg Mg, ×4, 36.83, +9.4
Mg Lu Lu Lu Mg Lu Mg Lu Lu Mg Mg Mg Mg Lu Lu Lu Mg Mg Mg Lu Mg Lu Mg Lu, ×4, 36.92, +9.2
Mg Lu Lu Mg Mg Lu Lu Lu Lu Lu Mg Mg Mg Lu Lu Lu Mg Mg Mg Lu Lu Mg Mg Mg, ×4, 36.83, +9.2
Lu Lu Lu Mg Mg Mg Mg Lu Lu Lu Mg Mg Mg Lu Lu Lu Mg Lu Mg Lu Lu Mg Mg Mg, ×4, 36.81, +9.4
Mg Lu Lu Lu Mg Mg Mg Lu Lu Mg Mg Lu Mg Lu Lu Mg Mg Mg Lu Lu Lu Lu Mg Mg, ×4, 36.82, +9.4
Lu Lu Lu Lu Mg Mg Lu Lu Lu Lu Mg Mg Mg Mg Lu Mg Mg Mg Mg Lu Lu Lu Mg Mg, ×4, 36.91, +9.0
Mg Lu Lu Lu Mg Mg Mg Lu Lu Lu Mg Lu Mg Lu Lu Mg Mg Mg Mg Lu Lu Mg Mg Lu, ×4, 36.82, +9.4
Mg Lu Lu Lu Mg Lu Mg Lu Lu Lu Mg Lu Mg Lu Lu Lu Mg Mg Mg Lu Mg Mg Mg Mg, ×4, 36.92, +10.7
Mg Lu Lu Lu Mg Lu Mg Lu Lu Mg Mg Mg Mg Lu Lu Mg Mg Mg Lu Lu Lu Lu Mg Mg, ×4, 36.80, +7.1
Lu Lu Lu Lu Mg Mg Mg Lu Lu Lu Mg Mg Mg Lu Mg Mg Mg Mg Lu Lu Lu Lu Mg Mg, ×4, 36.95, +8.9
Mg Lu Lu Lu Mg Lu Mg Lu Lu Lu Mg Mg Mg Lu Lu Mg Mg Mg Mg Lu Lu Mg Mg Lu, ×4, 36.84, +7.0
Mg Lu Lu Lu Mg Mg Mg Lu Lu Lu Lu Mg Mg Lu Lu Mg Mg Mg Mg Lu Lu Lu Mg Mg, ×4, 36.91, +9.3
Mg Lu Lu Lu Mg Mg Mg Lu Lu Lu Mg Mg Lu Lu Lu Mg Mg Mg Mg Lu Lu Lu Mg Mg, ×4, 36.97, +6.0
Lu Lu Lu Lu Mg Mg Lu Lu Lu Lu Mg Mg Mg Lu Mg Lu Mg Mg Mg Lu Lu Mg Mg Mg, ×4, 36.94, +8.7
Lu Lu Lu Lu Mg Lu Mg Lu Lu Lu Mg Mg Mg Mg Lu Mg Mg Mg Mg Lu Lu Lu Mg Mg, ×4, 36.96, +9.9
Lu Lu Lu Mg Mg Mg Mg Lu Lu Lu Mg Mg Lu Lu Lu Lu Mg Mg Mg Lu Lu Mg Mg Mg, ×4, 36.79, +9.2
Mg Lu Lu Lu Mg Mg Mg Lu Lu Lu Mg Lu Mg Mg Lu Lu Mg Lu Mg Mg Lu Lu Mg Mg, ×4, 37.06, +9.4
Mg Lu Lu Mg Mg Mg Mg Lu Lu Mg Mg Mg Mg Lu Lu Lu Mg Mg Lu Lu Lu Lu Mg Lu, ×4, 36.80, +7.5
Lu Lu Lu Lu Mg Mg Mg Lu Lu Lu Mg Mg Mg Lu Lu Mg Mg Mg Mg Lu Lu Lu Mg Mg, ×4, 36.95, +3.5
Mg Lu Lu Lu Mg Mg Mg Mg Lu Mg Mg Mg Mg Lu Lu Lu Mg Lu Mg Lu Lu Lu Mg Lu, ×4, 36.98, +9.0
Mg Lu Lu Mg Mg Mg Mg Lu Lu Lu Mg Lu Mg Lu Lu Lu Mg Lu Mg Lu Lu Mg Mg Mg, ×4, 36.80, +5.0
Mg Lu Lu Lu Mg Lu Mg Lu Lu Lu Mg Lu Mg Lu Mg Lu Mg Mg Mg Lu Lu Mg Mg Mg, ×4, 36.91, +9.3
Lu Lu Lu Lu Mg Mg Mg Lu Lu Mg Mg Mg Mg Lu Lu Mg Mg Mg Lu Lu Lu Lu Mg Mg, ×4, 36.77, +4.7
Lu Lu Lu Mg Mg Mg Lu Lu Lu Lu Mg Mg Mg Lu Lu Mg Mg Mg Mg Lu Lu Lu Mg Mg, ×4, 36.78, +10.5
Mg Lu Lu Mg Mg Mg Mg Lu Lu Lu Mg Mg Mg Lu Lu Lu Mg Lu Lu Lu Lu Mg Mg Mg, ×4, 36.81, +9.2
Lu Lu Mg Lu Mg Mg Mg Lu Mg Lu Mg Mg Mg Lu Lu Lu Mg Mg Lu Lu Lu Lu Mg Mg, ×4, 37.03, +9.1
Mg Lu Lu Lu Mg Lu Mg Lu Lu Lu Mg Mg Mg Lu Mg Lu Mg Mg Mg Lu Mg Lu Mg Lu, ×4, 36.95, +10.2
Mg Lu Lu Mg Mg Mg Mg Mg Lu Lu Mg Mg Mg Lu Lu Lu Mg Lu Mg Lu Lu Lu Mg Lu, ×4, 36.97, +8.9
Mg Lu Lu Lu Mg Lu Mg Lu Lu Lu Mg Lu Mg Mg Lu Lu Mg Mg Mg Lu Lu Mg Mg Mg, ×4, 36.98, +9.0
Mg Mg Lu Lu Mg Mg Mg Mg Lu Lu Mg Mg Mg Lu Lu Lu Mg Lu Mg Lu Lu Lu Mg Lu, ×4, 37.06, +9.5
Mg Lu Mg Lu Mg Mg Lu Lu Mg Lu Mg Mg Lu Lu Lu Lu Mg Mg Mg Lu Lu Lu Mg Mg, ×4, 37.03, +9.4
Mg Lu Lu Lu Mg Mg Mg Lu Lu Lu Mg Mg Mg Lu Lu Lu Mg Mg Mg Lu Mg Lu Mg Lu, ×4, 37.08, +6.4
Lu Lu Lu Lu Mg Mg Lu Lu Lu Lu Mg Mg Mg Lu Lu Mg Mg Mg Mg Lu Mg Lu Mg Mg, ×4, 36.94, +8.6
Mg Lu Lu Lu Mg Lu Mg Lu Lu Lu Mg Mg Mg Lu Lu Mg Mg Mg Mg Lu Lu Lu Mg Mg, ×4, 36.95, +3.6
Lu Lu Lu Mg Mg Mg Mg Lu Lu Lu Mg Lu Mg Lu Lu Lu Mg Mg Mg Lu Lu Mg Mg Mg, ×4, 36.82, +9.2
Mg Lu Lu Lu Mg Mg Mg Lu Lu Lu Mg Mg Mg Lu Lu Mg Mg Lu Mg Lu Lu Mg Mg Lu, ×4, 36.85, +9.2
Mg Lu Lu Mg Mg Mg Mg Lu Lu Lu Mg Lu Mg Lu Lu Lu Mg Lu Mg Mg Lu Lu Mg Mg, ×4, 36.98, +8.9
Mg Lu Mg Mg Mg Mg Mg Lu Lu Lu Mg Mg Lu Lu Lu Lu Mg Mg Lu Lu Lu Lu Mg Mg, ×4, 36.96, +8.9
Mg Lu Lu Lu Mg Mg Mg Lu Lu Lu Mg Mg Mg Lu Lu Mg Lu Mg Mg Lu Lu Lu Mg Mg, ×4, 36.90, +9.5
Mg Lu Lu Lu Mg Lu Mg Lu Lu Lu Mg Lu Mg Mg Lu Mg Mg Mg Mg Lu Lu Lu Mg Mg, ×4, 36.98, +9.0
Mg Lu Lu Mg Mg Lu Mg Lu Lu Lu Mg Mg Lu Lu Lu Lu Mg Mg Mg Lu Lu Mg Mg Mg, ×4, 36.82, +9.4
Mg Lu Lu Lu Mg Lu Mg Lu Lu Mg Mg Lu Mg Lu Lu Mg Mg Mg Mg Lu Lu Mg Mg Lu, ×4, 36.43, +10.5
Lu Lu Lu Mg Mg Mg Mg Lu Lu Lu Mg Mg Mg Lu Lu Lu Mg Mg Lu Lu Lu Mg Mg Mg, ×4, 36.80, +8.8
Lu Lu Lu Lu Mg Mg Lu Lu Lu Lu Mg Mg Mg Lu Lu Lu Mg Mg Mg Lu Mg Mg Mg Mg, ×4, 36.95, +8.7
Lu Lu Lu Lu Mg Mg Lu Lu Lu Mg Mg Mg Mg Lu Lu Lu Mg Mg Mg Lu Lu Mg Mg Mg, ×4, 36.79, +10.5
Mg Lu Lu Lu Mg Lu Mg Lu Lu Lu Mg Mg Mg Lu Lu Lu Mg Mg Mg Lu Lu Mg Mg Mg, ×4, 36.97, +4.8

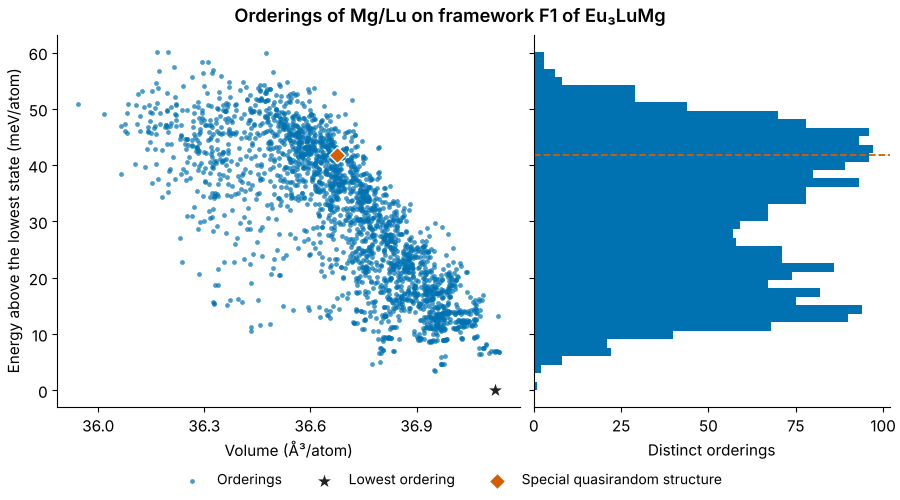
A sample of 2,250 orderings of Mg/Lu in the 60-atom cell of framework F1, weighted towards low energies, lies from +0.1 to +60.2 meV/atom once relaxed. The special quasirandom structure lies at +41.7.
